# The orderings of LiGaPdI4 on framework F3

The nominal charges in LiGaPdI4 are Li +1, Ga +1, Pd +2 and I -1. This lists ways in which its elements can be arranged on one framework, each relaxed, atoms and cell together. These energies come from a learned interatomic potential, not from DFT, and are for static structures at zero pressure.

Framework F3 was taken from state S27. In its cell of 28 atoms, Li and Pd share sites, which gives 70 arrangements. With the shared sites taken as alike it has space group Cm, and 2 symmetry operations map the cell on itself. Symmetry leaves 38 distinct ones, and all were relaxed. In 28 the atoms left the framework as they relaxed.

The mean cell, in Å and degrees: a 7.509, b 8.197, c 14.768, α 74.2, β 89.8, γ 89.2
Its other atoms, in fractional coordinates:
Ga 0.957 0.804 0.415
Ga 0.058 0.535 0.927
Ga 0.841 0.242 0.496
Ga 0.137 0.021 0.998
I 0.474 0.600 0.801
I 0.518 0.856 0.308
I 0.176 0.717 0.553
I 0.829 0.979 0.067
I 0.337 0.224 0.070
I 0.648 0.962 0.571
I 0.024 0.117 0.296
I 0.962 0.848 0.801
I 0.504 0.101 0.814
I 0.492 0.346 0.316
I 0.156 0.211 0.564
I 0.785 0.484 0.050
I 0.328 0.740 0.058
I 0.655 0.461 0.564
I 0.025 0.606 0.299
I 0.972 0.332 0.803
The shared sites:
1 0.722 0.066 0.383
2 0.287 0.832 0.866
3 0.324 0.020 0.440
4 0.669 0.790 0.930
5 0.711 0.563 0.376
6 0.283 0.311 0.883
7 0.316 0.525 0.438
8 0.672 0.299 0.931

Each line gives the elements on the shared sites in that order, the space group before relaxing if it isn't P1, the number of arrangements that symmetry makes the same as this one, the relaxed volume in Å³/atom, and the energy in meV per atom above the lowest state of LiGaPdI4 that the search found. 

Li Pd Li Li Li Pd Pd Pd, ×2, 31.93, +118.0, left the framework
Pd Pd Li Li Pd Pd Li Li, Cm, ×1, 30.11, +10.0
Li Li Li Li Pd Pd Pd Pd, ×2, 31.57, +83.8, left the framework
Pd Li Li Pd Li Pd Pd Li, ×2, 31.67, +139.7
Li Li Li Pd Pd Li Pd Pd, ×2, 32.88, +119.7, left the framework
Li Pd Li Pd Li Pd Li Pd, Cm, ×1, 30.39, +128.6, left the framework
Li Li Pd Pd Li Pd Pd Li, ×2, 34.49, +144.3, left the framework
Li Li Li Pd Pd Pd Li Pd, ×2, 30.79, +62.9, left the framework
Li Li Pd Pd Li Pd Li Pd, ×2, 32.12, +137.9, left the framework
Li Pd Li Pd Li Pd Pd Li, ×2, 31.22, +100.7, left the framework
Pd Li Li Pd Li Pd Li Pd, ×2, 31.68, +116.4
Li Li Pd Pd Li Li Pd Pd, Cm, ×1, 32.56, +142.4, left the framework
Li Li Li Pd Pd Pd Pd Li, ×2, 31.94, +111.8
Pd Li Li Pd Li Li Pd Pd, ×2, 32.57, +172.0
Pd Li Li Li Li Pd Pd Pd, ×2, 31.60, +102.4, left the framework
Li Li Pd Li Li Pd Pd Pd, ×2, 32.65, +70.1, left the framework
Pd Li Pd Li Pd Li Pd Li, Cm, ×1, 31.71, +114.4, left the framework
Pd Li Pd Li Pd Pd Li Li, ×2, 29.85, +72.4, left the framework
Pd Li Li Pd Pd Pd Li Li, ×2, 30.72, +79.2
Li Li Pd Pd Pd Pd Li Li, ×2, 31.20, +150.6
Pd Li Li Pd Pd Li Pd Li, ×2, 32.42, +112.4, left the framework
Li Li Li Pd Li Pd Pd Pd, ×2, 31.79, +129.3, left the framework
Li Li Pd Pd Pd Li Pd Li, ×2, 32.89, +94.2, left the framework
Li Pd Li Li Pd Pd Li Pd, ×2, 29.91, +74.2, left the framework
Li Li Pd Li Pd Pd Pd Li, ×2, 31.61, +71.4, left the framework
Pd Li Li Li Pd Pd Pd Li, ×2, 30.32, +75.4, left the framework
Li Pd Li Li Pd Li Pd Pd, ×2, 31.81, +106.3, left the framework
Pd Pd Li Li Li Pd Pd Li, ×2, 30.80, +80.2
Li Pd Pd Li Li Pd Pd Li, Cm, ×1, 32.27, +46.4, left the framework
Pd Li Li Li Pd Pd Li Pd, ×2, 30.81, +44.6, left the framework
Li Li Pd Li Pd Pd Li Pd, ×2, 31.33, +105.1, left the framework
Li Pd Li Li Pd Pd Pd Li, ×2, 30.87, +45.2, left the framework
Pd Li Li Li Pd Li Pd Pd, ×2, 31.89, +119.9
Li Li Pd Li Pd Li Pd Pd, ×2, 33.08, +144.5, left the framework
Pd Li Pd Li Li Pd Pd Li, ×2, 31.47, +108.7
Li Pd Li Pd Pd Pd Li Li, ×2, 29.90, +73.3, left the framework
Li Pd Li Pd Pd Li Pd Li, ×2, 31.81, +70.9, left the framework
Pd Li Li Pd Pd Li Li Pd, Cm, ×1, 32.53, +93.3, left the framework

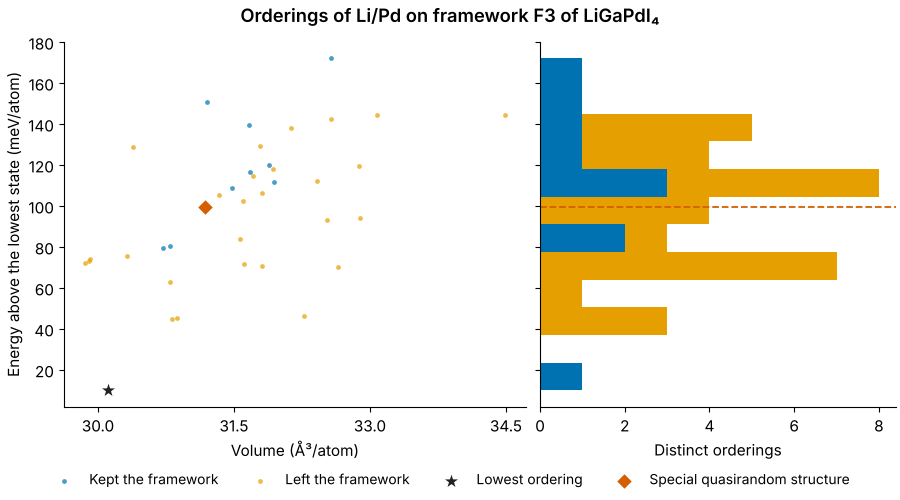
The 38 distinct orderings of Li/Pd in the 28-atom cell of framework F3 lie from +10.0 to +172.0 meV/atom once relaxed. The special quasirandom structure lies at +99.5. The mean over all arrangements is +100.1. In 28 the atoms left the framework.
